# The search for the structures of Eu3LuMg (part 1 of 2)

Eu3LuMg is treated as an alloy, with no charges. A search relaxed 36370 starts, in cells of up to 60 atoms, and found 3680 distinct states, numbered from the lowest. These energies come from a learned interatomic potential, not from DFT, and are for static structures at zero pressure. They are in meV per atom above the lowest state. A structure is given by its space group, its conventional cell in Å and degrees, and one atom of each site, with its Wyckoff position and fractional coordinates. Wave vectors and meshes refer to the primitive cell that was calculated, which isn't always the one printed. An atom's neighbours are those within 1.2 times the distance of its nearest, with each distance scaled by the two atoms' covalent radii, and any within the sum of those radii.

## The course of the search

Of the states, 41 lie within 5 meV/atom of the lowest, 261 within 10, 1590 within 25, 2282 within 50 and 3621 within 100. After the first search, 3 more lineages each began from starts of their own, and then all were merged. Before the merger the first search ended at +4.9 meV/atom, and the others at +1.1, +4.9 and +4.9. No start reached the lowest state directly: it came from changing or reordering another, so a lower state may well exist. Within 50 meV/atom of it, starts reached 2277 states, 1789 of them only once and 131 twice. By the Chao1 estimate about 12116 more in that range were missed.

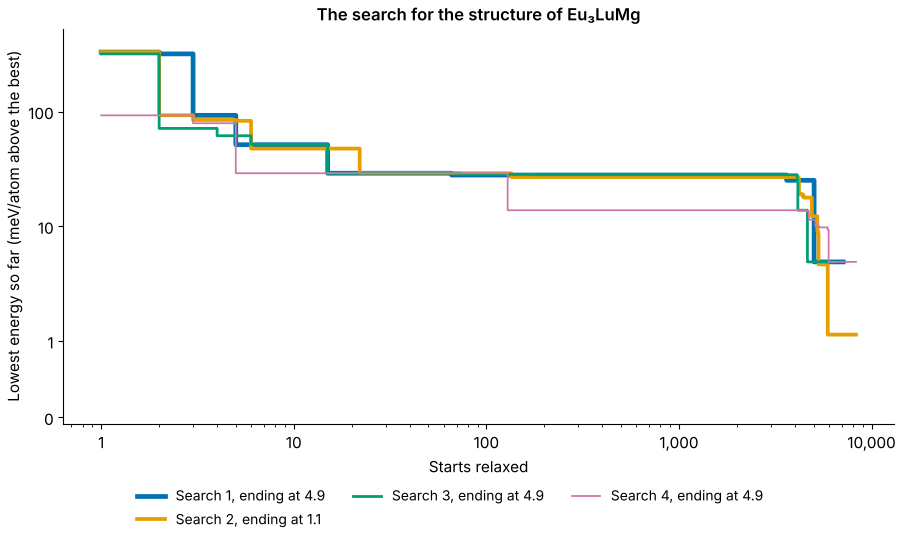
The lowest energy against the number of starts in 4 independent searches, which ended at 4.9, 1.1, 4.9 and 4.9 meV/atom above the lowest state. They were then merged, and 5,940 more starts, not shown, lowered it by 1.1 meV/atom. The energy axis is linear up to 1 meV/atom and logarithmic above.

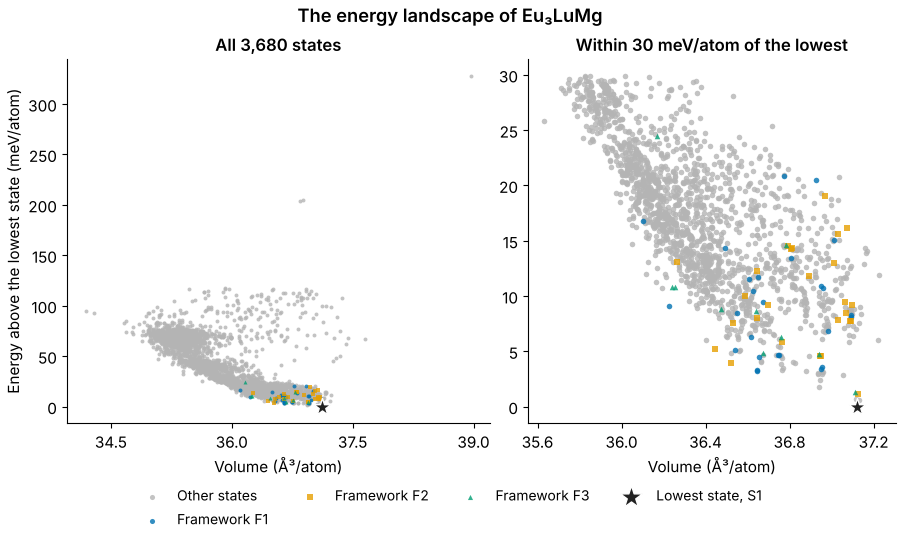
The energy and volume of the 3,680 states that the search relaxed fully, of which 1,817 lie within 30 meV/atom of the lowest. The lowest, S1, has space group Ima2 and 37.12 Å³/atom. Only the lower starts were followed to the end, so high states are under-counted. A framework's colour marks any state that loosely matches its geometry, in a cell of any size.

## The low-lying structures

S1, with 60 atoms in the cell that was calculated:
Ima2; a 5.551, b 5.787, c 138.671, α 90.0, β 90.0, γ 90.0
Eu 4b 0.250 0.250 0.321
Eu 4b 0.750 0.250 0.422
Eu 4b 0.250 0.250 0.402
Eu 4b 0.250 0.252 0.442
Eu 4b 0.750 0.250 0.341
Eu 4b 0.750 0.233 0.462
Eu 4b 0.250 0.250 0.361
Eu 4b 0.250 0.727 0.042
Eu 4b 0.750 0.250 0.381
Eu 4b 0.250 0.739 0.071
Eu 4b 0.250 0.250 0.161
Eu 4b 0.750 0.250 0.140
Eu 4b 0.750 0.248 0.181
Eu 4b 0.750 0.254 0.100
Eu 4b 0.250 0.267 0.201
Eu 4b 0.250 0.250 0.120
Eu 4b 0.250 0.267 0.280
Eu 4b 0.750 0.248 0.300
Lu 4b 0.750 0.184 0.489
Lu 4b 0.250 0.684 0.015
Lu 4b 0.750 0.816 0.002
Lu 4b 0.250 0.316 0.228
Lu 4b 0.250 0.316 0.253
Lu 4b 0.750 0.184 0.241
Mg 4b 0.750 0.774 0.056
Mg 4b 0.250 0.307 0.478
Mg 4b 0.750 0.808 0.026
Mg 4b 0.250 0.239 0.085
Mg 4b 0.750 0.193 0.216
Mg 4b 0.750 0.193 0.265
Eu has 12 to 14 neighbours at 3.41–4.20 Å; Lu has 12 neighbours at 3.25–3.74 Å; Mg has 8 or 9 neighbours at 3.25–3.79 Å (uncounted ones from 3.56, among them Mg).
Volume 37.12 Å³/atom. Energy 0.0 meV/atom.

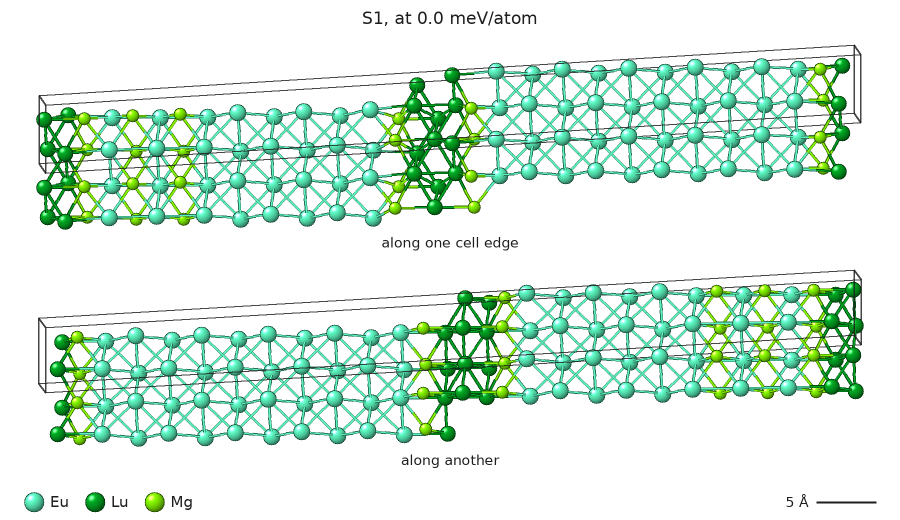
S1, at 0.0 meV/atom, seen along one cell edge (above) and along another (below), with its smallest cell outlined.

S2, with 30 atoms in the cell that was calculated:
Cm; a 69.354, b 5.551, c 5.785, α 90.0, β 90.0, γ 90.0
Eu 2a 0.039 0.000 0.010
Eu 2a 0.241 0.000 0.507
Eu 2a 0.282 0.000 0.001
Eu 2a 0.160 0.000 0.507
Eu 2a 0.120 0.000 0.008
Eu 2a 0.201 0.000 0.008
Eu 2a 0.498 0.000 0.992
Eu 2a 0.079 0.000 0.508
Eu 2a 0.340 0.000 0.987
Eu 2a 0.039 0.500 0.506
Eu 2a 0.241 0.500 0.009
Eu 2a 0.282 0.500 0.516
Eu 2a 0.160 0.500 0.007
Eu 2a 0.120 0.500 0.508
Eu 2a 0.201 0.500 0.508
Eu 2a 0.498 0.500 0.525
Eu 2a 0.079 0.500 0.008
Eu 2a 0.340 0.500 0.530
Lu 2a 0.445 0.000 0.943
Lu 2a 0.394 0.000 0.943
Lu 2a 0.419 0.000 0.443
Lu 2a 0.445 0.500 0.574
Lu 2a 0.394 0.500 0.575
Lu 2a 0.419 0.500 0.075
Mg 2a 0.467 0.000 0.452
Mg 2a 0.311 0.000 0.487
Mg 2a 0.371 0.000 0.451
Mg 2a 0.467 0.500 0.065
Mg 2a 0.311 0.500 0.030
Mg 2a 0.371 0.500 0.066
Eu has 12 to 14 neighbours at 3.41–4.19 Å; Lu has 12 neighbours at 3.25–3.74 Å; Mg has 8 or 9 neighbours at 3.25–3.79 Å (uncounted ones from 3.56, among them Mg).
Volume 37.12 Å³/atom. Energy +0.1 meV/atom.

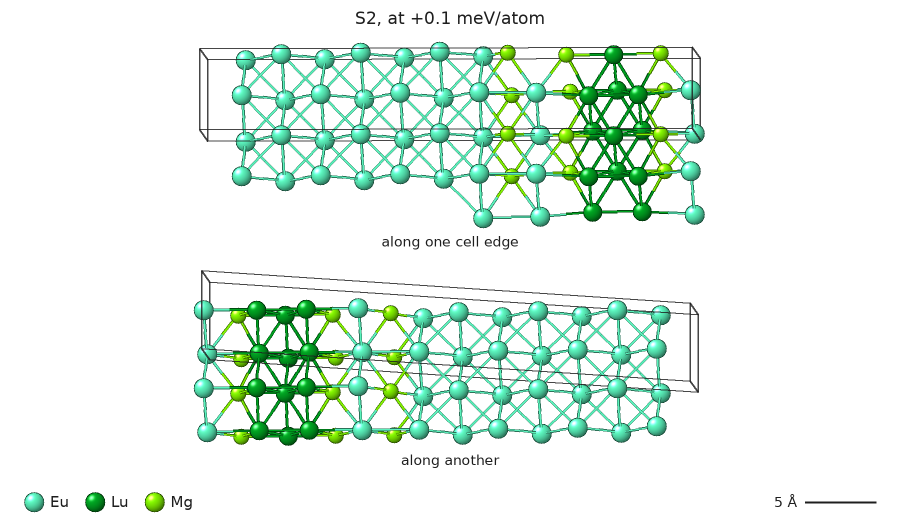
S2, at +0.1 meV/atom, seen along one cell edge (above) and along another (below), with its smallest cell outlined.

S3, with 60 atoms in the cell that was calculated:
P1; a 5.555, b 5.786, c 69.437, α 92.4, β 92.3, γ 90.0
Eu 0.250 0.077 0.493
Eu 0.849 0.175 0.695
Eu 0.830 0.655 0.655
Eu 0.869 0.697 0.736
Eu 0.270 0.596 0.533
Eu 0.889 0.231 0.776
Eu 0.790 0.616 0.574
Eu 0.968 0.315 0.935
Eu 0.810 0.135 0.614
Eu 0.997 0.329 0.993
Eu 0.080 0.405 0.155
Eu 0.059 0.884 0.114
Eu 0.101 0.928 0.196
Eu 0.518 0.341 0.033
Eu 0.122 0.464 0.236
Eu 0.038 0.363 0.074
Eu 0.201 0.543 0.394
Eu 0.221 0.050 0.435
Eu 0.750 0.575 0.493
Eu 0.349 0.675 0.695
Eu 0.330 0.155 0.655
Eu 0.369 0.192 0.736
Eu 0.770 0.096 0.533
Eu 0.389 0.697 0.776
Eu 0.290 0.116 0.574
Eu 0.468 0.771 0.935
Eu 0.310 0.635 0.614
Eu 0.497 0.815 0.993
Eu 0.580 0.905 0.155
Eu 0.559 0.384 0.114
Eu 0.601 0.424 0.196
Eu 0.018 0.843 0.033
Eu 0.622 0.930 0.236
Eu 0.538 0.863 0.074
Eu 0.701 0.010 0.394
Eu 0.721 0.544 0.435
Lu 0.916 0.306 0.830
Lu 0.941 0.332 0.881
Lu 0.929 0.820 0.856
Lu 0.149 0.539 0.290
Lu 0.174 0.565 0.341
Lu 0.162 0.053 0.315
Lu 0.416 0.675 0.830
Lu 0.441 0.701 0.881
Lu 0.429 0.187 0.856
Lu 0.649 0.909 0.290
Lu 0.674 0.934 0.341
Lu 0.661 0.421 0.315
Mg 0.983 0.828 0.964
Mg 0.905 0.786 0.807
Mg 0.953 0.835 0.904
Mg 0.235 0.565 0.464
Mg 0.137 0.019 0.267
Mg 0.186 0.067 0.364
Mg 0.483 0.286 0.964
Mg 0.405 0.173 0.807
Mg 0.453 0.220 0.904
Mg 0.736 0.058 0.464
Mg 0.637 0.406 0.267
Mg 0.686 0.455 0.364
Eu has 12 to 14 neighbours at 3.41–4.19 Å; Lu has 12 neighbours at 3.25–3.74 Å; Mg has 8 or 9 neighbours at 3.25–3.79 Å (uncounted ones from 3.56, among them Mg).
Volume 37.13 Å³/atom. Energy +0.6 meV/atom.

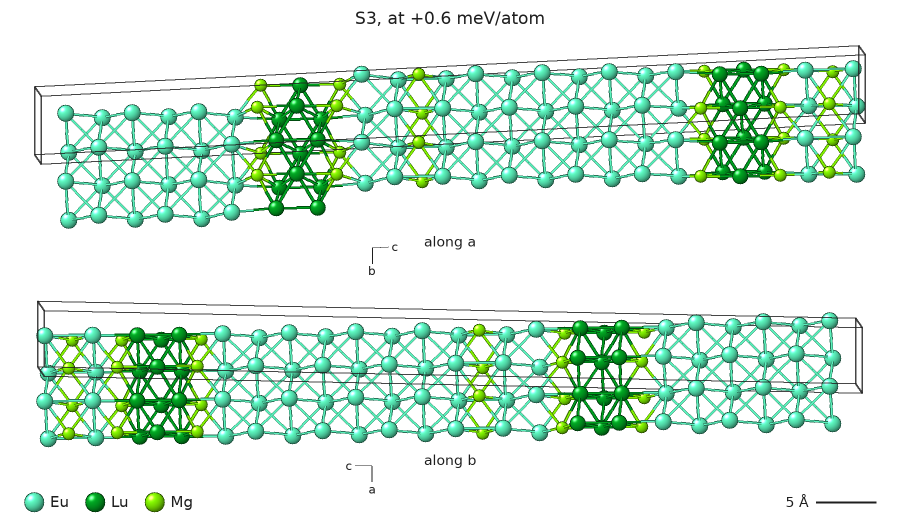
S3, at +0.6 meV/atom, seen along a (above) and along b (below), with its conventional cell outlined.

S4, with 60 atoms in the cell that was calculated:
P1; a 5.558, b 5.787, c 69.361, α 87.6, β 87.7, γ 90.0
Eu 0.191 0.830 0.478
Eu 0.084 0.718 0.699
Eu 0.113 0.747 0.640
Eu 0.064 0.196 0.739
Eu 0.171 0.309 0.519
Eu 0.044 0.661 0.779
Eu 0.151 0.788 0.559
Eu 0.965 0.577 0.938
Eu 0.132 0.267 0.600
Eu 0.936 0.562 0.996
Eu 0.351 0.989 0.158
Eu 0.372 0.509 0.118
Eu 0.330 0.472 0.199
Eu 0.415 0.550 0.036
Eu 0.310 0.967 0.239
Eu 0.393 0.029 0.077
Eu 0.231 0.888 0.398
Eu 0.211 0.353 0.438
Eu 0.691 0.330 0.478
Eu 0.584 0.218 0.699
Eu 0.612 0.247 0.640
Eu 0.564 0.701 0.739
Eu 0.671 0.809 0.519
Eu 0.544 0.195 0.779
Eu 0.651 0.288 0.559
Eu 0.466 0.120 0.938
Eu 0.632 0.767 0.600
Eu 0.436 0.076 0.996
Eu 0.851 0.489 0.158
Eu 0.872 0.009 0.118
Eu 0.831 0.967 0.199
Eu 0.915 0.048 0.036
Eu 0.810 0.433 0.239
Eu 0.893 0.529 0.077
Eu 0.731 0.355 0.398
Eu 0.711 0.848 0.438
Lu 0.017 0.586 0.833
Lu 0.992 0.560 0.884
Lu 0.005 0.072 0.858
Lu 0.284 0.989 0.293
Lu 0.258 0.964 0.344
Lu 0.271 0.477 0.318
Lu 0.518 0.217 0.833
Lu 0.493 0.192 0.884
Lu 0.505 0.705 0.858
Lu 0.784 0.358 0.293
Lu 0.758 0.333 0.344
Lu 0.771 0.845 0.318
Mg 0.951 0.063 0.967
Mg 0.029 0.107 0.810
Mg 0.981 0.057 0.907
Mg 0.098 0.232 0.670
Mg 0.295 0.491 0.270
Mg 0.247 0.443 0.367
Mg 0.451 0.605 0.967
Mg 0.529 0.719 0.810
Mg 0.481 0.672 0.907
Mg 0.598 0.732 0.670
Mg 0.795 0.879 0.270
Mg 0.747 0.831 0.367
Eu has 12 to 14 neighbours at 3.41–4.20 Å; Lu has 12 neighbours at 3.25–3.74 Å; Mg has 8 or 9 neighbours at 3.25–3.78 Å (uncounted ones from 3.56, among them Mg).
Volume 37.12 Å³/atom. Energy +0.7 meV/atom.

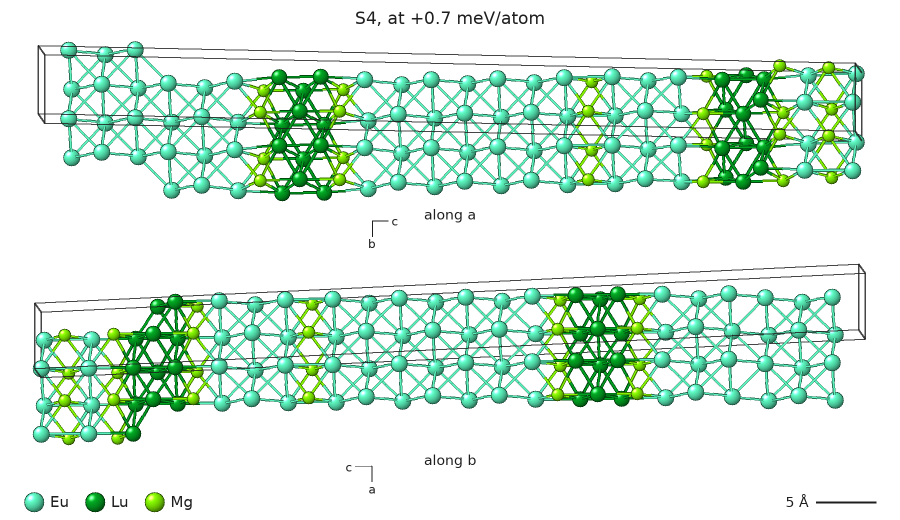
S4, at +0.7 meV/atom, seen along a (above) and along b (below), with its conventional cell outlined.

S5, with 30 atoms in the cell that was calculated:
Aem2; a 5.787, b 5.560, c 69.234, α 90.0, β 90.0, γ 90.0
Eu 4c 0.751 0.750 0.042
Eu 4c 0.750 0.250 0.380
Eu 4c 0.750 0.750 0.420
Eu 4c 0.752 0.750 0.339
Eu 4c 0.750 0.250 0.001
Eu 4c 0.733 0.250 0.299
Eu 4c 0.750 0.250 0.461
Eu 4c 0.733 0.250 0.140
Eu 4c 0.753 0.750 0.100
Lu 4c 0.685 0.250 0.245
Lu 4c 0.685 0.250 0.194
Lu 4c 0.816 0.750 0.220
Mg 4c 0.746 0.250 0.071
Mg 4c 0.806 0.750 0.268
Mg 4c 0.806 0.750 0.171
Eu has 12 or 13 neighbours at 3.42–4.16 Å; Lu has 12 neighbours at 3.25–3.73 Å; Mg has 8 or 9 neighbours at 3.25–3.78 Å (uncounted ones from 3.57, among them Mg).
Volume 37.12 Å³/atom. Energy +1.1 meV/atom.

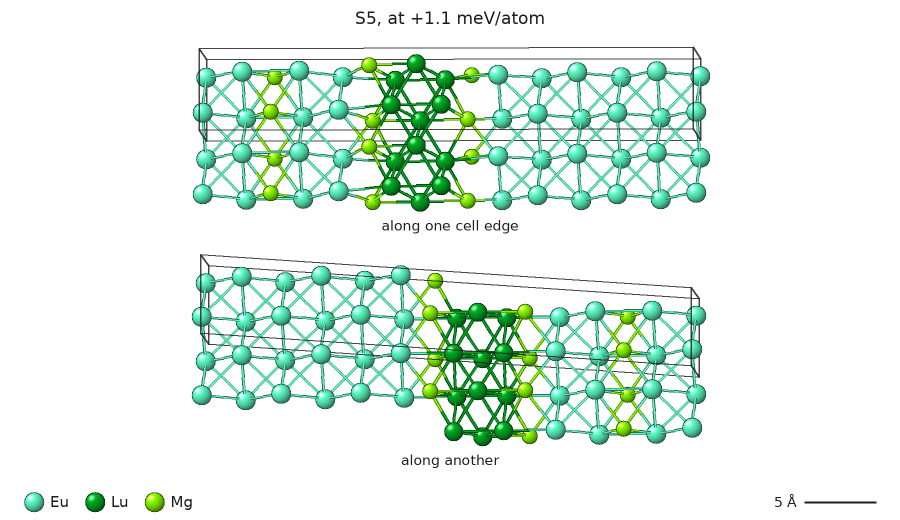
S5, at +1.1 meV/atom, seen along one cell edge (above) and along another (below), with its smallest cell outlined.

S6, with 30 atoms in the cell that was calculated:
Ama2; a 5.562, b 5.790, c 69.143, α 90.0, β 90.0, γ 90.0
Eu 4b 0.750 0.250 0.463
Eu 4b 0.750 0.250 0.143
Eu 4b 0.750 0.750 0.102
Eu 4b 0.750 0.748 0.183
Eu 4b 0.750 0.750 0.021
Eu 4b 0.750 0.233 0.224
Eu 4b 0.750 0.250 0.062
Eu 4b 0.750 0.233 0.382
Eu 4b 0.750 0.748 0.423
Lu 4b 0.750 0.185 0.277
Lu 4b 0.750 0.185 0.328
Lu 4b 0.750 0.684 0.303
Mg 4b 0.750 0.750 0.492
Mg 4b 0.750 0.694 0.255
Mg 4b 0.750 0.694 0.351
Eu has 12 or 13 neighbours at 3.41–4.16 Å; Lu has 12 neighbours at 3.25–3.73 Å; Mg has 8 or 9 neighbours at 3.25–3.78 Å (uncounted ones from 3.57, among them Mg).
Volume 37.11 Å³/atom. Energy +1.3 meV/atom.

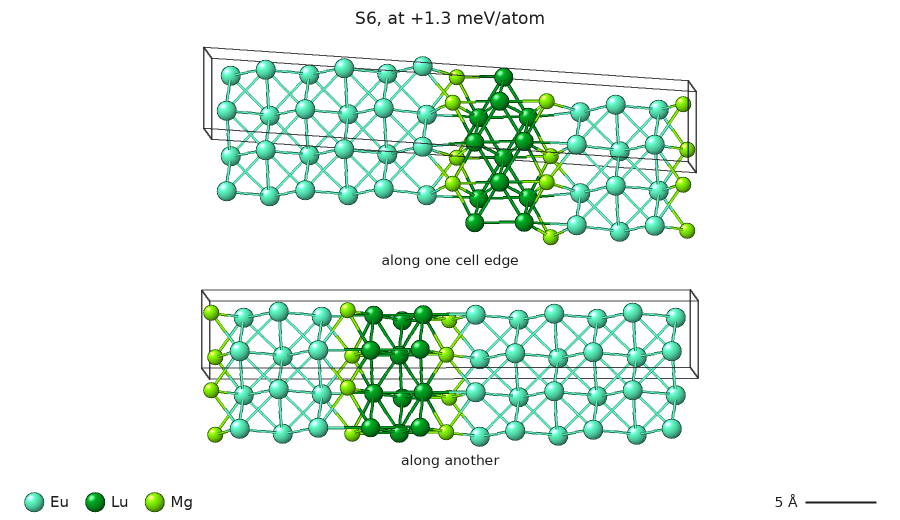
S6, at +1.3 meV/atom, seen along one cell edge (above) and along another (below), with its smallest cell outlined.

S7, with 60 atoms in the cell that was calculated:
Ima2; a 5.581, b 5.778, c 137.450, α 90.0, β 90.0, γ 90.0
Eu 4b 0.750 0.750 0.507
Eu 4b 0.250 0.750 0.905
Eu 4b 0.250 0.250 0.925
Eu 4b 0.250 0.248 0.884
Eu 4b 0.250 0.750 0.986
Eu 4b 0.250 0.733 0.864
Eu 4b 0.250 0.250 0.966
Eu 4b 0.250 0.728 0.784
Eu 4b 0.250 0.750 0.945
Eu 4b 0.250 0.740 0.755
Eu 4b 0.750 0.743 0.664
Eu 4b 0.750 0.249 0.685
Eu 4b 0.750 0.253 0.725
Eu 4b 0.750 0.729 0.635
Eu 4b 0.750 0.750 0.705
Eu 4b 0.750 0.747 0.547
Eu 4b 0.750 0.250 0.527
Eu 4b 0.750 0.228 0.567
Lu 4b 0.250 0.685 0.837
Lu 4b 0.250 0.685 0.811
Lu 4b 0.250 0.184 0.824
Lu 4b 0.750 0.688 0.608
Lu 4b 0.750 0.694 0.583
Lu 4b 0.750 0.186 0.595
Mg 4b 0.250 0.227 0.769
Mg 4b 0.250 0.195 0.848
Mg 4b 0.250 0.194 0.799
Mg 4b 0.750 0.760 0.740
Mg 4b 0.750 0.230 0.650
Mg 4b 0.750 0.195 0.620
Eu has 12 to 14 neighbours at 3.41–4.21 Å; Lu has 11 or 12 neighbours at 3.25–3.86 Å; Mg has 8 or 9 neighbours at 3.25–3.77 Å (uncounted ones from 3.58, among them Mg).
Volume 36.94 Å³/atom. Energy +1.7 meV/atom.

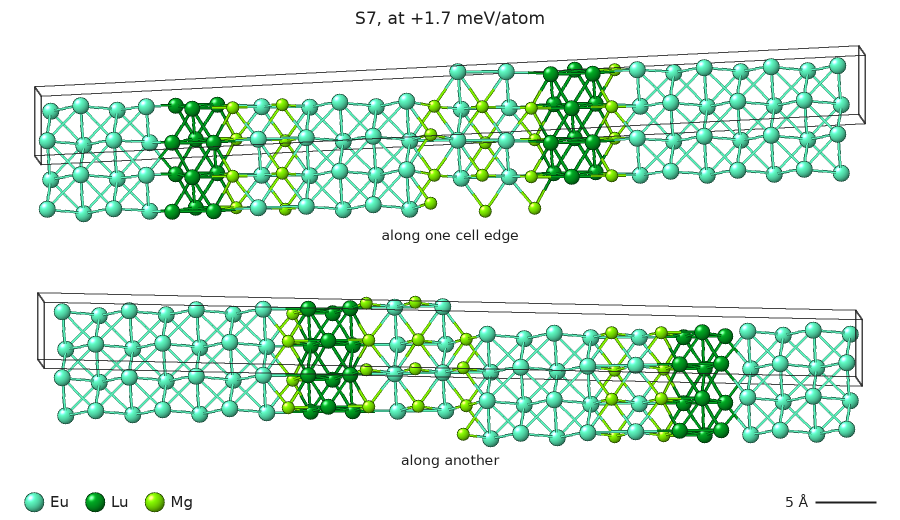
S7, at +1.7 meV/atom, seen along one cell edge (above) and along another (below), with its smallest cell outlined.

S8, with 60 atoms in the cell that was calculated:
Pma2; a 5.584, b 5.778, c 68.697, α 90.0, β 90.0, γ 90.0
Eu 2c 0.750 0.250 0.495
Eu 2c 0.750 0.750 0.699
Eu 2c 0.750 0.250 0.658
Eu 2c 0.750 0.248 0.739
Eu 2c 0.750 0.750 0.536
Eu 2c 0.750 0.733 0.780
Eu 2c 0.750 0.250 0.576
Eu 2c 0.750 0.728 0.940
Eu 2c 0.750 0.750 0.617
Eu 2c 0.750 0.743 0.998
Eu 2c 0.750 0.743 0.161
Eu 2c 0.750 0.249 0.121
Eu 2c 0.750 0.249 0.039
Eu 2c 0.750 0.729 0.220
Eu 2c 0.750 0.750 0.080
Eu 2c 0.750 0.747 0.396
Eu 2c 0.750 0.250 0.436
Eu 2c 0.750 0.227 0.357
Lu 2c 0.750 0.685 0.834
Lu 2c 0.750 0.685 0.886
Lu 2c 0.750 0.184 0.860
Lu 2c 0.750 0.688 0.274
Lu 2c 0.750 0.694 0.325
Lu 2c 0.750 0.186 0.301
Mg 2c 0.750 0.229 0.969
Mg 2c 0.750 0.195 0.811
Mg 2c 0.750 0.194 0.909
Mg 2c 0.750 0.750 0.466
Mg 2c 0.750 0.230 0.191
Mg 2c 0.750 0.195 0.251
Eu has 12 to 14 neighbours at 3.41–4.21 Å; Lu has 11 or 12 neighbours at 3.25–3.86 Å; Mg has 8 or 9 neighbours at 3.25–3.77 Å (uncounted ones from 3.58, among them Mg).
Volume 36.95 Å³/atom. Energy +2.4 meV/atom.

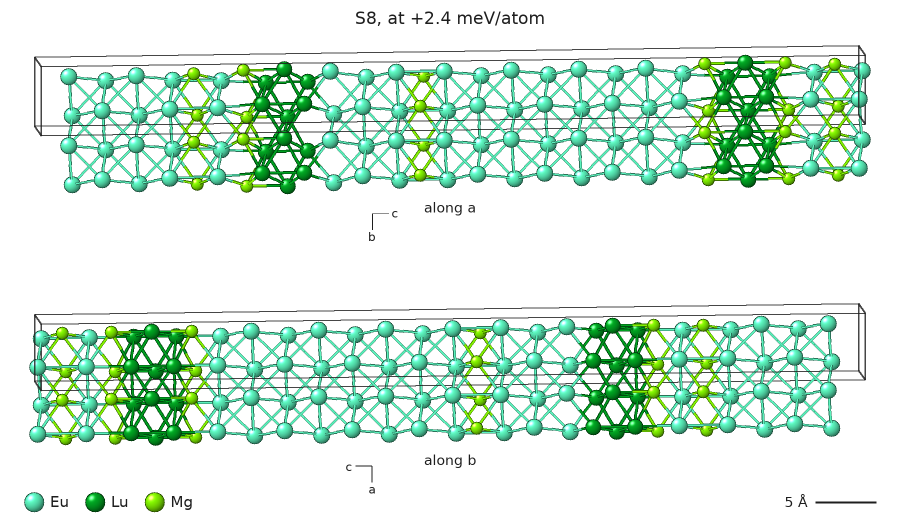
S8, at +2.4 meV/atom, seen along a (above) and along b (below), with its conventional cell outlined.

S9, with 60 atoms in the cell that was calculated:
P2; a 5.656, b 69.476, c 5.657, α 90.0, β 90.0, γ 90.0
Eu 2e 0.251 0.508 0.750
Eu 2e 0.750 0.306 0.750
Eu 2e 0.250 0.346 0.750
Eu 2e 0.250 0.265 0.752
Eu 2e 0.750 0.468 0.750
Eu 2e 0.750 0.225 0.735
Eu 2e 0.250 0.427 0.750
Eu 2e 0.750 0.066 0.733
Eu 2e 0.750 0.387 0.750
Eu 2e 0.750 0.007 0.745
Eu 2e 0.750 0.845 0.750
Eu 2e 0.250 0.886 0.750
Eu 2e 0.252 0.805 0.750
Eu 2e 0.250 0.967 0.751
Eu 2e 0.765 0.765 0.750
Eu 2e 0.750 0.926 0.750
Eu 2e 0.765 0.606 0.750
Eu 2e 0.253 0.566 0.750
Lu 2e 0.750 0.171 0.695
Lu 2e 0.750 0.120 0.695
Lu 2e 0.250 0.145 0.807
Lu 2e 0.805 0.711 0.750
Lu 2e 0.805 0.660 0.750
Lu 2e 0.307 0.685 0.750
Mg 2e 0.250 0.036 0.764
Mg 2e 0.250 0.194 0.794
Mg 2e 0.250 0.096 0.795
Mg 2e 0.752 0.537 0.750
Mg 2e 0.294 0.734 0.750
Mg 2e 0.294 0.636 0.750
Eu has 12 to 14 neighbours at 3.40–4.14 Å; Lu has 12 neighbours at 3.20–3.76 Å; Mg has 8 or 9 neighbours at 3.20–3.67 Å (uncounted ones from 3.66, among them Mg).
Volume 37.05 Å³/atom. Energy +2.9 meV/atom.

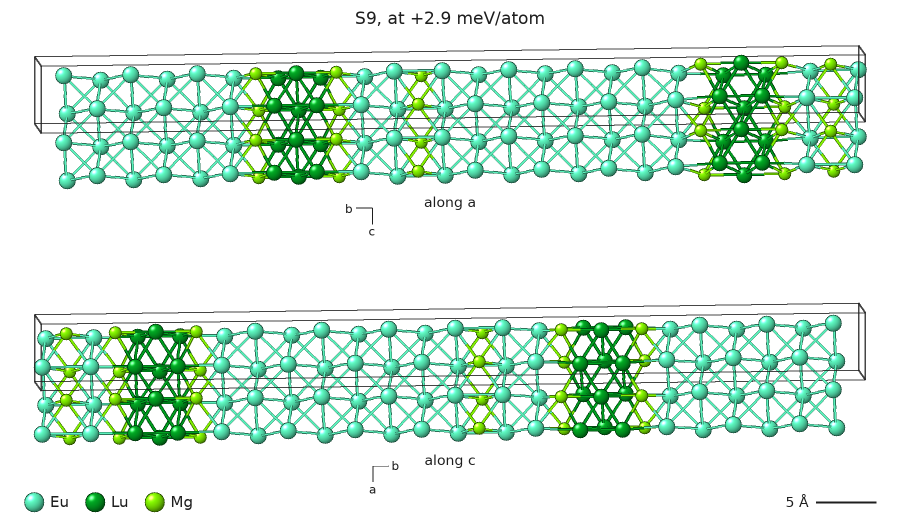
S9, at +2.9 meV/atom, seen along a (above) and along c (below), with its conventional cell outlined.

S10, with 60 atoms in the cell that was calculated:
Pma2; a 5.590, b 5.780, c 68.591, α 90.0, β 90.0, γ 90.0
Eu 2c 0.250 0.749 0.494
Eu 2c 0.250 0.250 0.314
Eu 2c 0.250 0.750 0.354
Eu 2c 0.250 0.752 0.273
Eu 2c 0.250 0.250 0.454
Eu 2c 0.250 0.267 0.232
Eu 2c 0.250 0.750 0.413
Eu 2c 0.250 0.271 0.072
Eu 2c 0.250 0.257 0.014
Eu 2c 0.250 0.250 0.850
Eu 2c 0.250 0.750 0.891
Eu 2c 0.250 0.750 0.810
Eu 2c 0.250 0.751 0.973
Eu 2c 0.250 0.727 0.730
Eu 2c 0.250 0.247 0.769
Eu 2c 0.250 0.250 0.932
Eu 2c 0.250 0.233 0.593
Eu 2c 0.250 0.747 0.553
Lu 2c 0.250 0.314 0.178
Lu 2c 0.250 0.315 0.127
Lu 2c 0.250 0.815 0.152
Lu 2c 0.250 0.194 0.698
Lu 2c 0.250 0.188 0.647
Lu 2c 0.250 0.687 0.673
Mg 2c 0.250 0.770 0.043
Mg 2c 0.250 0.804 0.201
Mg 2c 0.250 0.250 0.384
Mg 2c 0.250 0.806 0.103
Mg 2c 0.250 0.247 0.523
Mg 2c 0.250 0.696 0.624
Eu has 12 to 14 neighbours at 3.41–4.21 Å; Lu has 11 or 12 neighbours at 3.25–3.86 Å; Mg has 8 or 9 neighbours at 3.25–3.77 Å (uncounted ones from 3.59, among them Mg).
Volume 36.94 Å³/atom. Energy +2.9 meV/atom.

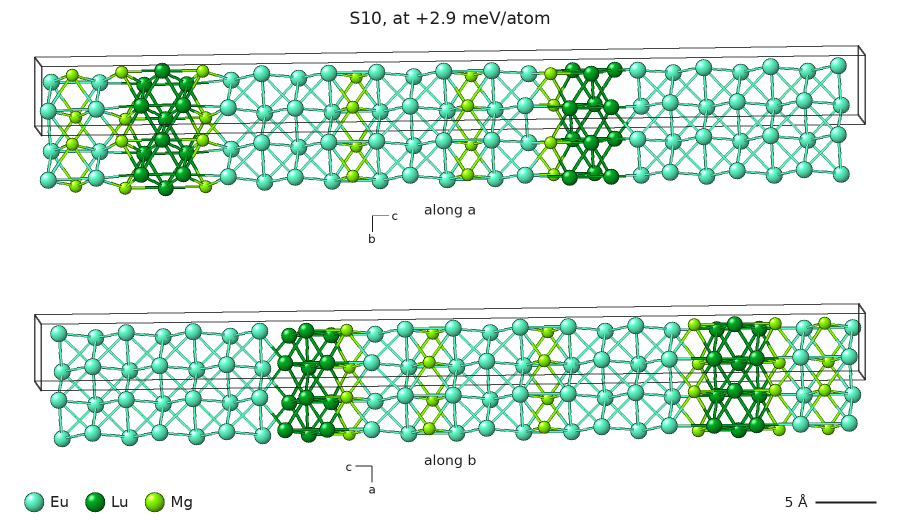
S10, at +2.9 meV/atom, seen along a (above) and along b (below), with its conventional cell outlined.

S11, with 60 atoms in the cell that was calculated:
Ima2; a 5.589, b 5.779, c 137.298, α 90.0, β 90.0, γ 90.0
Eu 4b 0.750 0.250 0.004
Eu 4b 0.250 0.749 0.423
Eu 4b 0.250 0.747 0.394
Eu 4b 0.250 0.250 0.484
Eu 4b 0.250 0.233 0.373
Eu 4b 0.250 0.750 0.463
Eu 4b 0.250 0.245 0.285
Eu 4b 0.250 0.250 0.443
Eu 4b 0.250 0.727 0.305
Eu 4b 0.250 0.248 0.256
Eu 4b 0.750 0.250 0.166
Eu 4b 0.750 0.750 0.186
Eu 4b 0.750 0.748 0.145
Eu 4b 0.750 0.751 0.227
Eu 4b 0.750 0.233 0.125
Eu 4b 0.750 0.250 0.206
Eu 4b 0.750 0.233 0.045
Eu 4b 0.750 0.748 0.025
Lu 4b 0.250 0.188 0.346
Lu 4b 0.250 0.194 0.321
Lu 4b 0.250 0.686 0.333
Lu 4b 0.750 0.186 0.098
Lu 4b 0.750 0.186 0.072
Lu 4b 0.750 0.685 0.085
Mg 4b 0.250 0.745 0.271
Mg 4b 0.250 0.247 0.408
Mg 4b 0.250 0.696 0.358
Mg 4b 0.750 0.252 0.241
Mg 4b 0.750 0.695 0.109
Mg 4b 0.750 0.696 0.061
Eu has 12 to 14 neighbours at 3.41–4.22 Å; Lu has 11 or 12 neighbours at 3.25–3.85 Å; Mg has 8 or 9 neighbours at 3.25–3.77 Å (uncounted ones from 3.59, among them Mg).
Volume 36.95 Å³/atom. Energy +3.0 meV/atom.

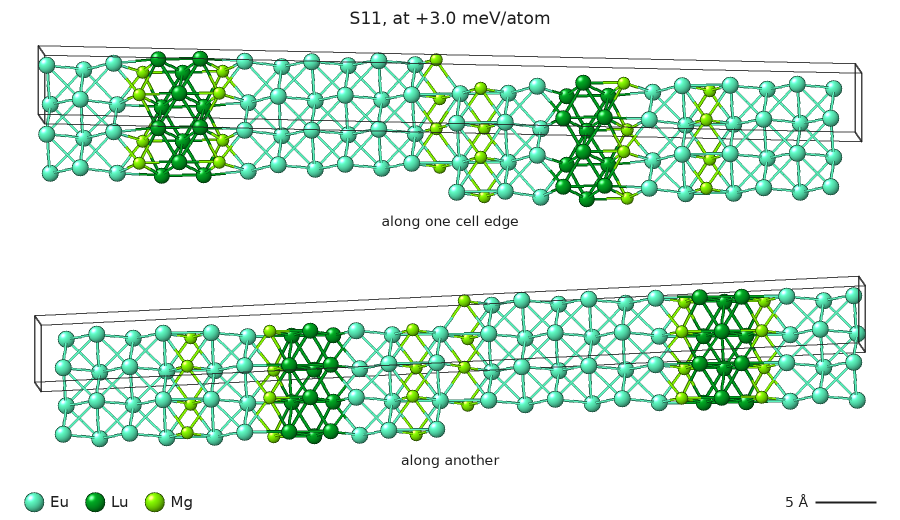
S11, at +3.0 meV/atom, seen along one cell edge (above) and along another (below), with its smallest cell outlined.

S12, with 60 atoms in the cell that was calculated:
Pma2; a 5.591, b 5.782, c 68.550, α 90.0, β 90.0, γ 90.0
Eu 2c 0.250 0.250 0.520
Eu 2c 0.250 0.250 0.299
Eu 2c 0.250 0.250 0.358
Eu 2c 0.250 0.747 0.258
Eu 2c 0.250 0.750 0.480
Eu 2c 0.250 0.233 0.218
Eu 2c 0.250 0.250 0.439
Eu 2c 0.250 0.228 0.058
Eu 2c 0.250 0.750 0.398
Eu 2c 0.250 0.243 0.999
Eu 2c 0.250 0.250 0.860
Eu 2c 0.250 0.750 0.819
Eu 2c 0.250 0.749 0.959
Eu 2c 0.250 0.773 0.739
Eu 2c 0.250 0.253 0.778
Eu 2c 0.250 0.250 0.918
Eu 2c 0.250 0.267 0.602
Eu 2c 0.250 0.753 0.561
Lu 2c 0.250 0.185 0.164
Lu 2c 0.250 0.185 0.112
Lu 2c 0.250 0.684 0.138
Lu 2c 0.250 0.306 0.707
Lu 2c 0.250 0.312 0.656
Lu 2c 0.250 0.814 0.682
Mg 2c 0.250 0.729 0.029
Mg 2c 0.250 0.696 0.187
Mg 2c 0.250 0.694 0.089
Mg 2c 0.250 0.750 0.328
Mg 2c 0.250 0.749 0.889
Mg 2c 0.250 0.804 0.633
Eu has 12 to 14 neighbours at 3.41–4.22 Å; Lu has 11 or 12 neighbours at 3.25–3.86 Å; Mg has 8 or 9 neighbours at 3.25–3.76 Å (uncounted ones from 3.58, among them Mg).
Volume 36.93 Å³/atom. Energy +3.0 meV/atom.

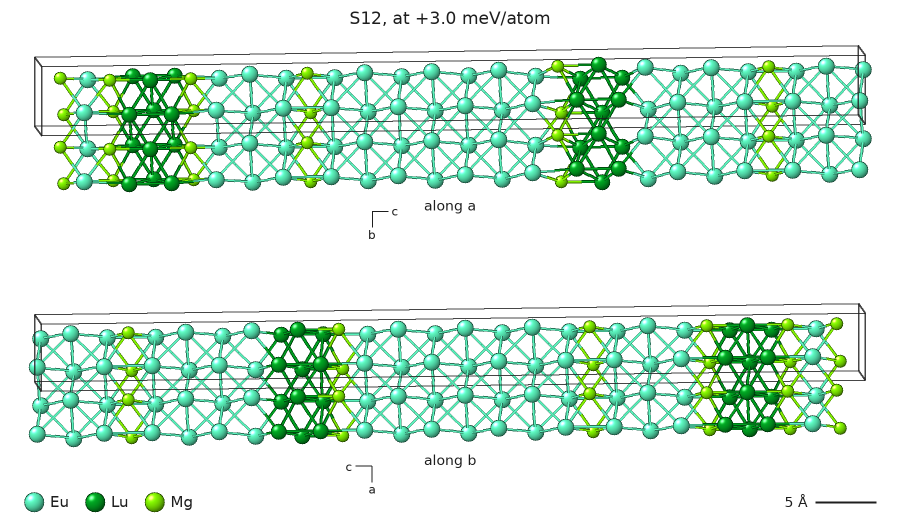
S12, at +3.0 meV/atom, seen along a (above) and along b (below), with its conventional cell outlined.

S13, with 60 atoms in the cell that was calculated:
Pma2; a 5.591, b 5.789, c 68.509, α 90.0, β 90.0, γ 90.0
Eu 2c 0.750 0.250 0.509
Eu 2c 0.250 0.250 0.305
Eu 2c 0.750 0.250 0.346
Eu 2c 0.750 0.248 0.264
Eu 2c 0.250 0.250 0.468
Eu 2c 0.250 0.267 0.223
Eu 2c 0.750 0.250 0.427
Eu 2c 0.750 0.220 0.087
Eu 2c 0.250 0.250 0.386
Eu 2c 0.750 0.241 0.029
Eu 2c 0.250 0.249 0.849
Eu 2c 0.750 0.250 0.889
Eu 2c 0.250 0.247 0.790
Eu 2c 0.250 0.251 0.988
Eu 2c 0.750 0.267 0.750
Eu 2c 0.750 0.250 0.948
Eu 2c 0.750 0.267 0.590
Eu 2c 0.250 0.247 0.549
Lu 2c 0.250 0.313 0.169
Lu 2c 0.250 0.308 0.119
Lu 2c 0.750 0.185 0.143
Lu 2c 0.750 0.315 0.696
Lu 2c 0.750 0.315 0.644
Lu 2c 0.250 0.184 0.670
Mg 2c 0.250 0.279 0.059
Mg 2c 0.750 0.195 0.192
Mg 2c 0.250 0.250 0.919
Mg 2c 0.750 0.253 0.819
Mg 2c 0.250 0.195 0.719
Mg 2c 0.250 0.195 0.621
Eu has 12 to 14 neighbours at 3.40–4.28 Å; Lu has 11 or 12 neighbours at 3.25–3.86 Å; Mg has 8 or 9 neighbours at 3.25–3.77 Å (uncounted ones from 3.59, among them Mg).
Volume 36.96 Å³/atom. Energy +3.1 meV/atom.

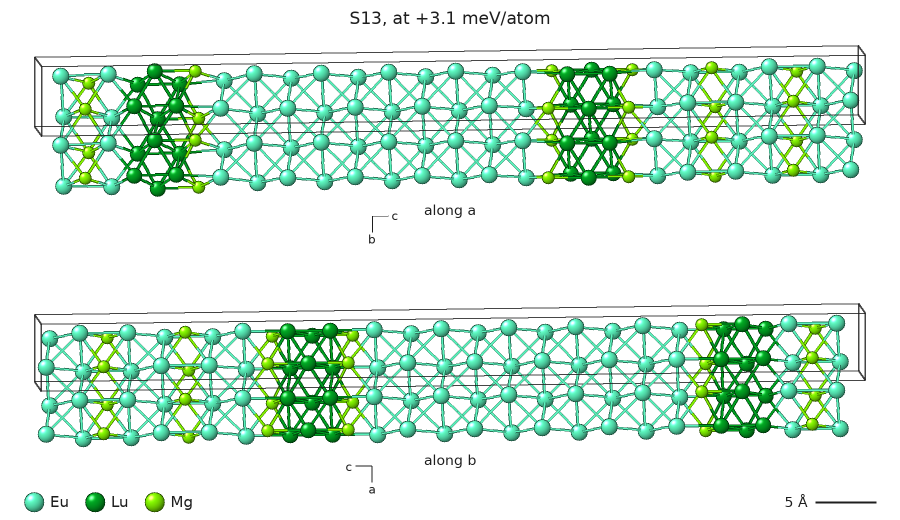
S13, at +3.1 meV/atom, seen along a (above) and along b (below), with its conventional cell outlined.

S14, with 60 atoms in the cell that was calculated:
Pma2; a 5.592, b 5.789, c 68.504, α 90.0, β 90.0, γ 90.0
Eu 2c 0.250 0.251 0.497
Eu 2c 0.250 0.750 0.701
Eu 2c 0.250 0.250 0.660
Eu 2c 0.250 0.247 0.741
Eu 2c 0.250 0.750 0.538
Eu 2c 0.250 0.733 0.782
Eu 2c 0.250 0.250 0.579
Eu 2c 0.250 0.220 0.919
Eu 2c 0.250 0.750 0.619
Eu 2c 0.250 0.241 0.976
Eu 2c 0.250 0.750 0.157
Eu 2c 0.250 0.250 0.116
Eu 2c 0.250 0.253 0.198
Eu 2c 0.250 0.749 0.017
Eu 2c 0.250 0.767 0.238
Eu 2c 0.250 0.250 0.058
Eu 2c 0.250 0.767 0.398
Eu 2c 0.250 0.253 0.439
Lu 2c 0.250 0.687 0.836
Lu 2c 0.250 0.692 0.887
Lu 2c 0.250 0.185 0.862
Lu 2c 0.250 0.815 0.292
Lu 2c 0.250 0.815 0.344
Lu 2c 0.250 0.316 0.318
Mg 2c 0.250 0.721 0.946
Mg 2c 0.250 0.195 0.813
Mg 2c 0.250 0.750 0.087
Mg 2c 0.250 0.753 0.468
Mg 2c 0.250 0.305 0.269
Mg 2c 0.250 0.305 0.367
Eu has 12 to 14 neighbours at 3.40–4.28 Å; Lu has 11 or 12 neighbours at 3.25–3.85 Å; Mg has 8 or 9 neighbours at 3.25–3.77 Å (uncounted ones from 3.59, among them Mg).
Volume 36.96 Å³/atom. Energy +3.2 meV/atom.

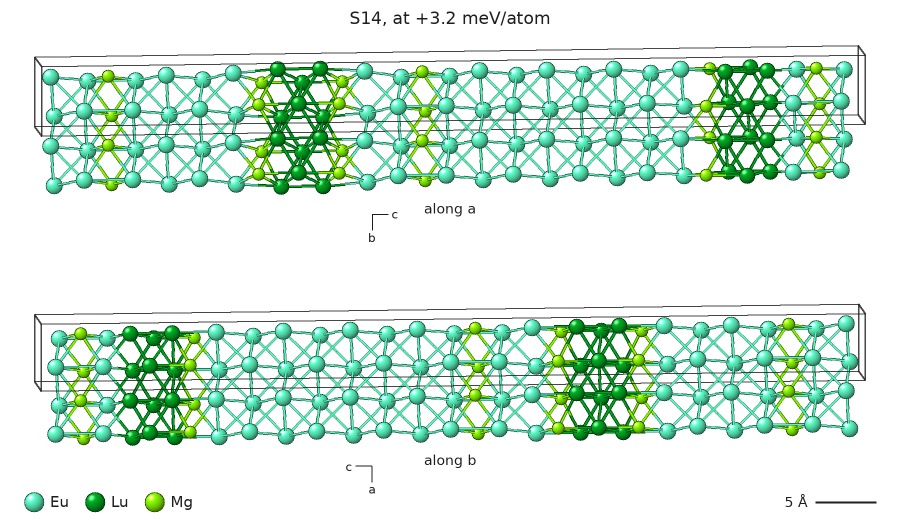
S14, at +3.2 meV/atom, seen along a (above) and along b (below), with its conventional cell outlined.

S15, with 60 atoms in the cell that was calculated:
Pma2; a 5.569, b 5.729, c 69.362, α 90.0, β 90.0, γ 90.0
Eu 2c 0.250 0.250 0.505
Eu 2c 0.750 0.250 0.302
Eu 2c 0.250 0.250 0.343
Eu 2c 0.250 0.252 0.261
Eu 2c 0.750 0.250 0.465
Eu 2c 0.750 0.234 0.221
Eu 2c 0.250 0.250 0.424
Eu 2c 0.750 0.224 0.059
Eu 2c 0.750 0.250 0.383
Eu 2c 0.750 0.242 0.001
Eu 2c 0.750 0.255 0.839
Eu 2c 0.250 0.249 0.879
Eu 2c 0.250 0.251 0.960
Eu 2c 0.750 0.265 0.780
Eu 2c 0.750 0.250 0.920
Eu 2c 0.750 0.252 0.604
Eu 2c 0.250 0.250 0.564
Eu 2c 0.250 0.237 0.645
Lu 2c 0.750 0.188 0.167
Lu 2c 0.750 0.182 0.116
Lu 2c 0.250 0.317 0.140
Lu 2c 0.250 0.304 0.091
Lu 2c 0.750 0.297 0.726
Lu 2c 0.250 0.203 0.699
Mg 2c 0.250 0.274 0.031
Mg 2c 0.250 0.303 0.190
Mg 2c 0.750 0.251 0.534
Mg 2c 0.250 0.236 0.809
Mg 2c 0.250 0.206 0.749
Mg 2c 0.750 0.294 0.676
Eu has 12 to 14 neighbours at 3.40–4.21 Å; Lu has 11 or 12 neighbours at 3.23–3.98 Å; Mg has 8 or 9 neighbours at 3.23–3.74 Å (uncounted ones from 3.58, among them Mg).
Volume 36.88 Å³/atom. Energy +3.2 meV/atom.

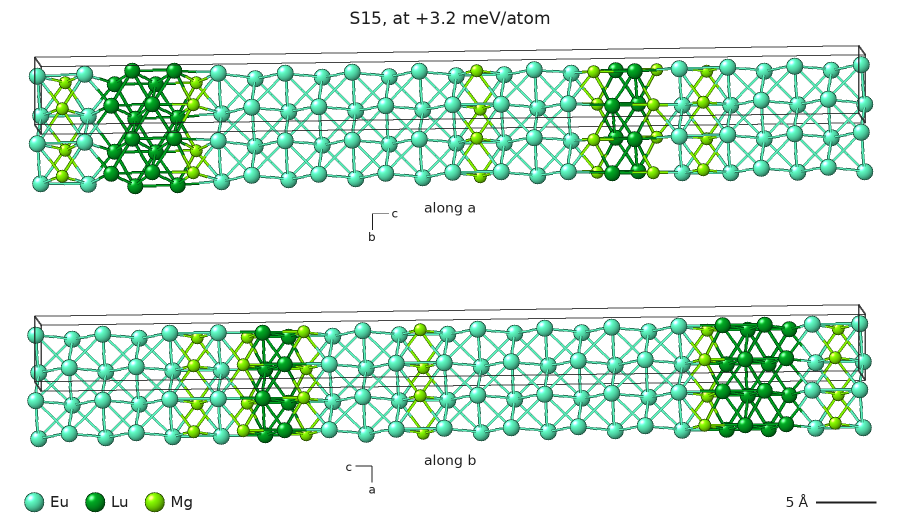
S15, at +3.2 meV/atom, seen along a (above) and along b (below), with its conventional cell outlined.

S16, with 60 atoms in the cell that was calculated:
P1; a 3.852, b 7.872, c 72.582, α 87.3, β 90.0, γ 90.0
Eu 0.146 0.673 0.515
Eu 0.643 0.506 0.314
Eu 0.144 0.740 0.354
Eu 0.142 0.772 0.274
Eu 0.646 0.440 0.475
Eu 0.641 0.543 0.234
Eu 0.145 0.707 0.435
Eu 0.640 0.637 0.074
Eu 0.645 0.474 0.394
Eu 0.640 0.670 0.014
Eu 0.141 0.495 0.837
Eu 0.640 0.227 0.877
Eu 0.642 0.262 0.797
Eu 0.641 0.193 0.956
Eu 0.143 0.527 0.757
Eu 0.140 0.461 0.917
Eu 0.145 0.641 0.595
Eu 0.646 0.404 0.555
Eu 0.146 0.173 0.515
Eu 0.643 0.007 0.314
Eu 0.144 0.240 0.354
Eu 0.142 0.274 0.274
Eu 0.646 0.940 0.475
Eu 0.641 0.036 0.234
Eu 0.146 0.207 0.435
Eu 0.640 0.147 0.072
Eu 0.645 0.974 0.394
Eu 0.641 0.165 0.016
Eu 0.141 0.994 0.837
Eu 0.641 0.727 0.877
Eu 0.642 0.764 0.796
Eu 0.640 0.692 0.957
Eu 0.143 0.034 0.756
Eu 0.140 0.959 0.917
Eu 0.145 0.134 0.596
Eu 0.646 0.906 0.555
Lu 0.641 0.547 0.183
Lu 0.641 0.636 0.124
Lu 0.141 0.809 0.156
Lu 0.144 0.586 0.700
Lu 0.144 0.582 0.652
Lu 0.644 0.301 0.678
Lu 0.641 0.094 0.178
Lu 0.641 0.088 0.129
Lu 0.141 0.373 0.151
Lu 0.144 0.039 0.706
Lu 0.144 0.129 0.646
Lu 0.644 0.867 0.674
Mg 0.140 0.891 0.044
Mg 0.141 0.823 0.202
Mg 0.140 0.897 0.101
Mg 0.140 0.419 0.986
Mg 0.643 0.316 0.725
Mg 0.645 0.390 0.624
Mg 0.140 0.419 0.043
Mg 0.141 0.286 0.205
Mg 0.140 0.357 0.104
Mg 0.141 0.941 0.986
Mg 0.643 0.778 0.728
Mg 0.645 0.852 0.627
Eu has 12 to 14 neighbours at 3.42–4.36 Å; Lu has 12 or 13 neighbours at 3.19–4.17 Å (uncounted ones from 3.95); Mg has 8 or 9 neighbours at 3.19–3.65 Å (uncounted ones from 3.64, among them Mg).
Volume 36.65 Å³/atom. Energy +3.3 meV/atom.

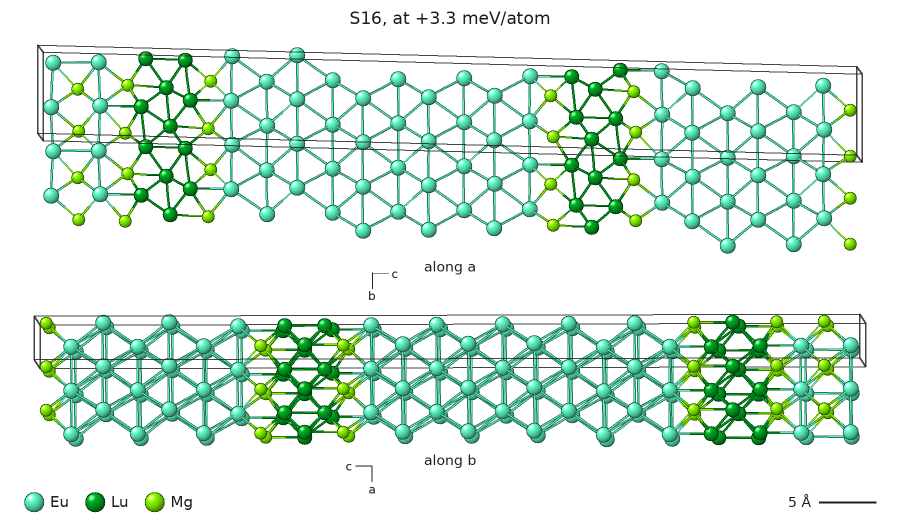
S16, at +3.3 meV/atom, seen along a (above) and along b (below), with its conventional cell outlined.

S17, with 30 atoms in the cell that was calculated:
Ama2; a 5.610, b 5.771, c 68.127, α 90.0, β 90.0, γ 90.0
Eu 4b 0.250 0.747 0.050
Eu 4b 0.750 0.750 0.091
Eu 4b 0.250 0.240 0.491
Eu 4b 0.750 0.750 0.173
Eu 4b 0.250 0.750 0.214
Eu 4b 0.250 0.750 0.132
Eu 4b 0.250 0.727 0.294
Eu 4b 0.750 0.754 0.255
Eu 4b 0.250 0.228 0.432
Lu 4b 0.250 0.195 0.327
Lu 4b 0.250 0.188 0.378
Lu 4b 0.750 0.313 0.351
Mg 4b 0.750 0.760 0.020
Mg 4b 0.750 0.272 0.461
Mg 4b 0.750 0.304 0.401
Eu has 12 to 14 neighbours at 3.42–4.21 Å; Lu has 11 or 12 neighbours at 3.26–3.86 Å; Mg has 8 or 9 neighbours at 3.26–3.72 Å (uncounted ones from 3.61, among them Mg).
Volume 36.76 Å³/atom. Energy +3.3 meV/atom.

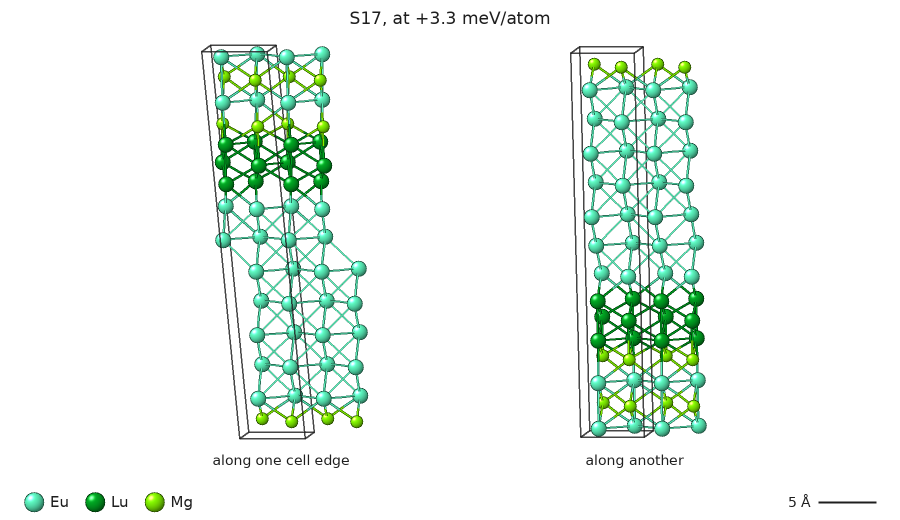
S17, at +3.3 meV/atom, seen along one cell edge (left) and along another (right), with its smallest cell outlined.

S18, with 30 atoms in the cell that was calculated:
Cm; a 72.564, b 3.854, c 7.870, α 90.0, β 92.7, γ 90.0
Eu 2a 0.965 0.000 0.015
Eu 2a 0.924 0.500 0.746
Eu 2a 0.504 0.000 0.780
Eu 2a 0.844 0.500 0.711
Eu 2a 0.804 0.000 0.944
Eu 2a 0.884 0.000 0.978
Eu 2a 0.723 0.000 0.906
Eu 2a 0.764 0.500 0.677
Eu 2a 0.563 0.000 0.811
Eu 2a 0.964 0.000 0.513
Eu 2a 0.924 0.500 0.246
Eu 2a 0.505 0.000 0.283
Eu 2a 0.844 0.500 0.211
Eu 2a 0.804 0.000 0.443
Eu 2a 0.884 0.000 0.479
Eu 2a 0.724 0.000 0.412
Eu 2a 0.764 0.500 0.175
Eu 2a 0.562 0.000 0.303
Lu 2a 0.673 0.000 0.901
Lu 2a 0.614 0.000 0.814
Lu 2a 0.645 0.500 0.640
Lu 2a 0.667 0.000 0.355
Lu 2a 0.619 0.000 0.360
Lu 2a 0.641 0.500 0.076
Mg 2a 0.692 0.500 0.625
Mg 2a 0.534 0.500 0.552
Mg 2a 0.591 0.500 0.553
Mg 2a 0.695 0.500 0.162
Mg 2a 0.533 0.500 0.037
Mg 2a 0.594 0.500 0.091
Eu has 12 to 14 neighbours at 3.42–4.30 Å; Lu has 12 or 13 neighbours at 3.19–4.15 Å (uncounted ones from 3.95); Mg has 8 or 9 neighbours at 3.19–3.64 Å (uncounted ones from 3.66, among them Mg).
Volume 36.65 Å³/atom. Energy +3.3 meV/atom.

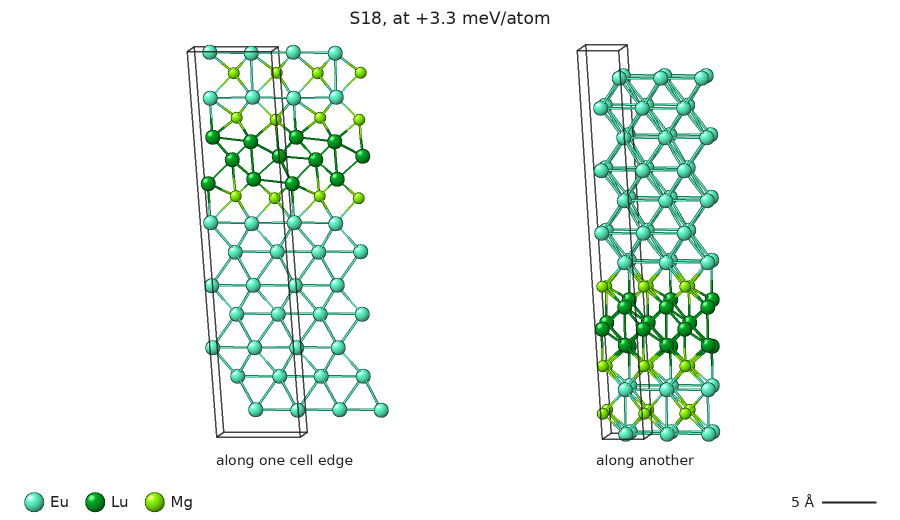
S18, at +3.3 meV/atom, seen along one cell edge (left) and along another (right), with its smallest cell outlined.

S19, with 60 atoms in the cell that was calculated:
P1; a 7.977, b 7.978, c 34.963, α 93.2, β 93.2, γ 91.9
Eu 0.975 0.986 0.923
Eu 0.626 0.133 0.517
Eu 0.858 0.860 0.436
Eu 0.666 0.174 0.680
Eu 0.936 0.945 0.761
Eu 0.896 0.904 0.599
Eu 0.253 0.248 0.004
Eu 0.706 0.214 0.842
Eu 0.335 0.324 0.319
Eu 0.478 0.984 0.925
Eu 0.625 0.634 0.517
Eu 0.352 0.866 0.436
Eu 0.666 0.674 0.680
Eu 0.436 0.944 0.761
Eu 0.396 0.904 0.599
Eu 0.232 0.757 0.003
Eu 0.706 0.715 0.842
Eu 0.315 0.843 0.320
Eu 0.476 0.486 0.923
Eu 0.126 0.633 0.517
Eu 0.358 0.359 0.436
Eu 0.166 0.674 0.680
Eu 0.437 0.444 0.761
Eu 0.396 0.404 0.598
Eu 0.759 0.742 0.003
Eu 0.208 0.716 0.842
Eu 0.836 0.823 0.320
Eu 0.978 0.483 0.922
Eu 0.125 0.133 0.517
Eu 0.852 0.366 0.436
Eu 0.166 0.174 0.680
Eu 0.936 0.445 0.761
Eu 0.896 0.404 0.598
Eu 0.744 0.269 0.003
Eu 0.207 0.214 0.842
Eu 0.816 0.344 0.320
Lu 0.539 0.992 0.063
Lu 0.300 0.255 0.112
Lu 0.323 0.282 0.213
Lu 0.566 0.014 0.161
Lu 0.239 0.814 0.112
Lu 0.265 0.839 0.212
Lu 0.506 0.585 0.162
Lu 0.808 0.747 0.112
Lu 0.831 0.775 0.213
Lu 0.741 0.316 0.112
Lu 0.767 0.341 0.212
Lu 0.995 0.074 0.162
Mg 0.599 0.089 0.378
Mg 0.585 0.043 0.258
Mg 0.487 0.550 0.065
Mg 0.580 0.607 0.377
Mg 0.534 0.597 0.259
Mg 0.040 0.492 0.066
Mg 0.065 0.515 0.163
Mg 0.100 0.588 0.378
Mg 0.086 0.543 0.259
Mg 0.982 0.045 0.065
Mg 0.081 0.108 0.377
Mg 0.031 0.094 0.259
Eu has 12 to 14 neighbours at 3.39–4.21 Å (uncounted ones from 3.75); Lu has 9 to 12 neighbours at 3.22–3.81 Å (uncounted ones from 3.54); Mg has 8 to 12 neighbours at 3.22–3.76 Å (uncounted ones from 3.37).
Volume 36.95 Å³/atom. Energy +3.4 meV/atom.

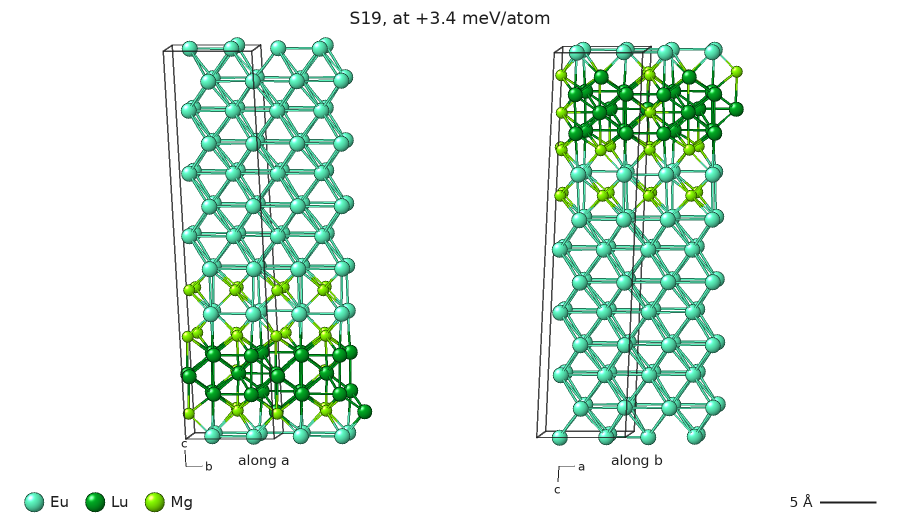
S19, at +3.4 meV/atom, seen along a (left) and along b (right), with its conventional cell outlined.

S20, with 60 atoms in the cell that was calculated:
Ima2; a 5.570, b 5.670, c 139.701, α 90.0, β 90.0, γ 90.0
Eu 4b 0.750 0.250 0.001
Eu 4b 0.750 0.750 0.400
Eu 4b 0.250 0.750 0.420
Eu 4b 0.250 0.752 0.380
Eu 4b 0.750 0.750 0.481
Eu 4b 0.750 0.735 0.359
Eu 4b 0.250 0.750 0.461
Eu 4b 0.750 0.728 0.278
Eu 4b 0.750 0.750 0.441
Eu 4b 0.250 0.256 0.249
Eu 4b 0.250 0.250 0.168
Eu 4b 0.750 0.250 0.188
Eu 4b 0.750 0.249 0.229
Eu 4b 0.250 0.250 0.139
Eu 4b 0.250 0.250 0.209
Eu 4b 0.250 0.250 0.051
Eu 4b 0.750 0.250 0.031
Eu 4b 0.750 0.250 0.071
Lu 4b 0.750 0.692 0.333
Lu 4b 0.750 0.685 0.307
Lu 4b 0.250 0.815 0.319
Lu 4b 0.250 0.800 0.294
Lu 4b 0.250 0.251 0.112
Lu 4b 0.750 0.249 0.098
Mg 4b 0.250 0.769 0.264
Mg 4b 0.250 0.799 0.344
Mg 4b 0.250 0.250 0.016
Mg 4b 0.750 0.250 0.154
Mg 4b 0.750 0.249 0.124
Mg 4b 0.250 0.251 0.087
Eu has 12 to 14 neighbours at 3.40–4.15 Å; Lu has 11 to 14 neighbours at 3.21–4.03 Å; Mg has 8 or 9 neighbours at 3.21–3.71 Å (uncounted ones from 3.60, among them Mg).
Volume 36.77 Å³/atom. Energy +3.5 meV/atom.

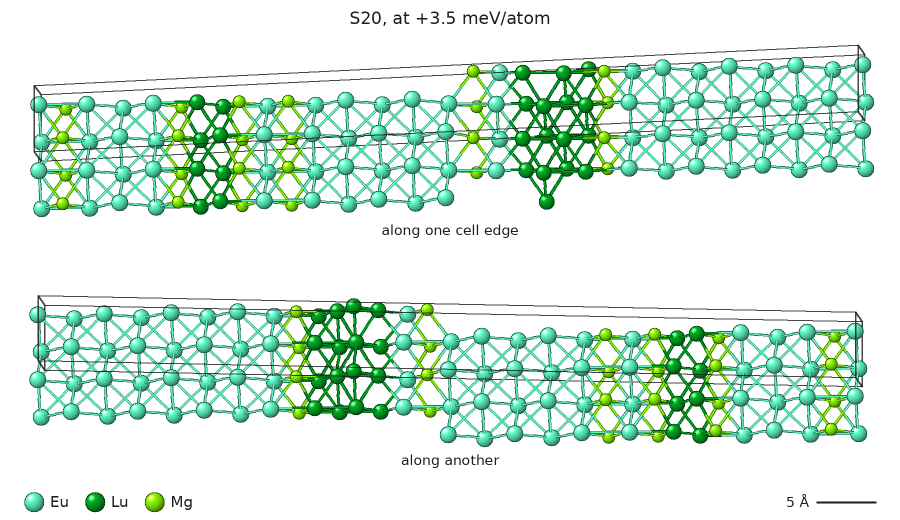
S20, at +3.5 meV/atom, seen along one cell edge (above) and along another (below), with its smallest cell outlined.

S21, with 60 atoms in the cell that was calculated:
P1; a 7.980, b 7.980, c 34.947, α 93.2, β 93.2, γ 91.9
Eu 0.976 0.986 0.923
Eu 0.626 0.133 0.518
Eu 0.858 0.861 0.436
Eu 0.666 0.174 0.680
Eu 0.936 0.944 0.761
Eu 0.896 0.904 0.598
Eu 0.255 0.247 0.004
Eu 0.706 0.214 0.842
Eu 0.334 0.326 0.320
Eu 0.478 0.984 0.923
Eu 0.625 0.634 0.517
Eu 0.355 0.869 0.436
Eu 0.666 0.674 0.680
Eu 0.436 0.944 0.761
Eu 0.395 0.903 0.598
Eu 0.239 0.762 0.004
Eu 0.706 0.714 0.842
Eu 0.309 0.839 0.320
Eu 0.476 0.486 0.923
Eu 0.126 0.633 0.517
Eu 0.360 0.358 0.436
Eu 0.166 0.674 0.680
Eu 0.436 0.444 0.761
Eu 0.395 0.404 0.598
Eu 0.756 0.747 0.004
Eu 0.207 0.715 0.842
Eu 0.843 0.818 0.321
Eu 0.978 0.483 0.923
Eu 0.125 0.134 0.517
Eu 0.850 0.364 0.436
Eu 0.166 0.174 0.680
Eu 0.936 0.444 0.761
Eu 0.896 0.404 0.598
Eu 0.740 0.264 0.004
Eu 0.207 0.214 0.842
Eu 0.822 0.351 0.320
Lu 0.299 0.257 0.111
Lu 0.327 0.280 0.212
Lu 0.567 0.015 0.162
Lu 0.591 0.040 0.261
Lu 0.240 0.813 0.111
Lu 0.265 0.839 0.211
Lu 0.507 0.585 0.162
Lu 0.806 0.750 0.111
Lu 0.835 0.771 0.211
Lu 0.743 0.315 0.111
Lu 0.767 0.341 0.211
Lu 0.997 0.074 0.162
Mg 0.538 0.996 0.066
Mg 0.601 0.086 0.374
Mg 0.487 0.548 0.065
Mg 0.581 0.609 0.378
Mg 0.537 0.598 0.259
Mg 0.038 0.494 0.065
Mg 0.066 0.515 0.161
Mg 0.102 0.589 0.380
Mg 0.089 0.540 0.258
Mg 0.985 0.046 0.065
Mg 0.081 0.109 0.378
Mg 0.032 0.093 0.259
Eu has 11 to 14 neighbours at 3.39–4.27 Å (uncounted ones from 3.71); Lu has 9 to 12 neighbours at 3.22–3.81 Å (uncounted ones from 3.53); Mg has 8 to 12 neighbours at 3.22–3.96 Å (uncounted ones from 3.36).
Volume 36.95 Å³/atom. Energy +3.5 meV/atom.

S22, with 60 atoms in the cell that was calculated:
Ima2; a 5.613, b 5.773, c 136.120, α 90.0, β 90.0, γ 90.0
Eu 4b 0.750 0.250 0.492
Eu 4b 0.250 0.759 0.103
Eu 4b 0.250 0.753 0.074
Eu 4b 0.250 0.250 0.013
Eu 4b 0.250 0.772 0.133
Eu 4b 0.250 0.750 0.033
Eu 4b 0.250 0.755 0.222
Eu 4b 0.250 0.250 0.054
Eu 4b 0.250 0.273 0.202
Eu 4b 0.750 0.248 0.251
Eu 4b 0.750 0.243 0.333
Eu 4b 0.750 0.749 0.312
Eu 4b 0.750 0.750 0.271
Eu 4b 0.750 0.229 0.362
Eu 4b 0.750 0.250 0.292
Eu 4b 0.750 0.247 0.451
Eu 4b 0.750 0.750 0.472
Eu 4b 0.750 0.727 0.431
Lu 4b 0.250 0.812 0.160
Lu 4b 0.250 0.806 0.186
Lu 4b 0.250 0.313 0.173
Lu 4b 0.750 0.188 0.390
Lu 4b 0.750 0.194 0.415
Lu 4b 0.750 0.687 0.403
Mg 4b 0.250 0.254 0.236
Mg 4b 0.250 0.271 0.118
Mg 4b 0.250 0.304 0.148
Mg 4b 0.250 0.259 0.089
Mg 4b 0.750 0.730 0.348
Mg 4b 0.750 0.696 0.378
Eu has 12 to 14 neighbours at 3.42–4.22 Å; Lu has 11 or 12 neighbours at 3.26–3.86 Å; Mg has 8 or 9 neighbours at 3.26–3.73 Å (uncounted ones from 3.61, among them Mg).
Volume 36.76 Å³/atom. Energy +3.8 meV/atom.

S23, with 45 atoms in the cell that was calculated:
Cm; a 72.191, b 3.870, c 11.779, α 90.0, β 92.8, γ 90.0
Eu 2a 0.807 0.500 0.906
Eu 2a 0.968 0.500 0.955
Eu 2a 0.928 0.000 0.776
Eu 2a 0.508 0.500 0.134
Eu 2a 0.847 0.000 0.751
Eu 2a 0.548 0.000 0.976
Eu 2a 0.888 0.500 0.930
Eu 2a 0.709 0.000 0.033
Eu 2a 0.748 0.500 0.220
Eu 2a 0.808 0.500 0.239
Eu 2a 0.968 0.500 0.289
Eu 2a 0.928 0.000 0.109
Eu 2a 0.509 0.500 0.468
Eu 2a 0.847 0.000 0.084
Eu 2a 0.549 0.000 0.312
Eu 2a 0.888 0.500 0.263
Eu 2a 0.709 0.000 0.381
Eu 2a 0.749 0.500 0.553
Eu 2a 0.807 0.500 0.570
Eu 2a 0.968 0.500 0.621
Eu 2a 0.928 0.000 0.442
Eu 2a 0.508 0.500 0.799
Eu 2a 0.848 0.000 0.418
Eu 2a 0.550 0.000 0.649
Eu 2a 0.888 0.500 0.597
Eu 2a 0.710 0.000 0.712
Eu 2a 0.750 0.500 0.889
Lu 2a 0.604 0.000 0.003
Lu 2a 0.653 0.000 0.002
Lu 2a 0.631 0.500 0.194
Lu 2a 0.678 0.500 0.191
Lu 2a 0.599 0.000 0.313
Lu 2a 0.658 0.000 0.381
Lu 2a 0.627 0.500 0.491
Lu 2a 0.603 0.000 0.674
Lu 2a 0.652 0.000 0.685
Mg 2a 0.778 0.000 0.068
Mg 2a 0.577 0.500 0.140
Mg 2a 0.778 0.000 0.392
Mg 2a 0.580 0.500 0.493
Mg 2a 0.680 0.500 0.551
Mg 2a 0.778 0.000 0.729
Mg 2a 0.579 0.500 0.832
Mg 2a 0.628 0.500 0.840
Mg 2a 0.678 0.500 0.857
Eu has 12 or 13 neighbours at 3.40–4.29 Å; Lu has 11 to 14 neighbours at 3.16–4.16 Å (uncounted ones from 3.90); Mg has 8 or 9 neighbours at 3.16–3.57 Å (uncounted ones from 3.50, among them Mg).
Volume 36.52 Å³/atom. Energy +3.9 meV/atom.

S24, with 30 atoms in the cell that was calculated:
Cc; a 68.090, b 5.787, c 5.607, α 90.0, β 90.0, γ 90.0
Eu 4a 0.231 0.251 0.472
Eu 4a 0.190 0.750 0.472
Eu 4a 0.272 0.757 0.471
Eu 4a 0.109 0.750 0.472
Eu 4a 0.068 0.251 0.472
Eu 4a 0.149 0.250 0.472
Eu 4a 0.469 0.281 0.470
Eu 4a 0.027 0.760 0.471
Eu 4a 0.331 0.229 0.970
Lu 4a 0.437 0.808 0.470
Lu 4a 0.386 0.187 0.970
Lu 4a 0.412 0.315 0.470
Mg 4a 0.497 0.780 0.471
Mg 4a 0.302 0.270 0.470
Mg 4a 0.362 0.305 0.470
Eu has 12 to 14 neighbours at 3.40–4.29 Å; Lu has 11 or 12 neighbours at 3.27–3.85 Å; Mg has 8 or 9 neighbours at 3.27–3.74 Å (uncounted ones from 3.60, among them Mg).
Volume 36.82 Å³/atom. Energy +4.0 meV/atom.

S25, with 60 atoms in the cell that was calculated:
P1; a 3.857, b 7.878, c 72.467, α 87.3, β 90.0, γ 90.0
Eu 0.678 0.345 0.505
Eu 0.178 0.681 0.305
Eu 0.678 0.414 0.345
Eu 0.679 0.447 0.265
Eu 0.178 0.612 0.465
Eu 0.180 0.711 0.225
Eu 0.677 0.380 0.425
Eu 0.180 0.822 0.062
Eu 0.177 0.647 0.385
Eu 0.180 0.842 0.006
Eu 0.179 0.414 0.845
Eu 0.680 0.147 0.885
Eu 0.678 0.183 0.805
Eu 0.680 0.110 0.965
Eu 0.178 0.453 0.764
Eu 0.180 0.379 0.925
Eu 0.178 0.550 0.604
Eu 0.678 0.321 0.563
Eu 0.678 0.846 0.505
Eu 0.179 0.180 0.305
Eu 0.678 0.913 0.345
Eu 0.679 0.948 0.264
Eu 0.178 0.113 0.465
Eu 0.179 0.218 0.224
Eu 0.678 0.880 0.425
Eu 0.180 0.313 0.064
Eu 0.178 0.147 0.385
Eu 0.180 0.345 0.005
Eu 0.180 0.915 0.845
Eu 0.680 0.647 0.885
Eu 0.679 0.681 0.805
Eu 0.681 0.612 0.965
Eu 0.178 0.947 0.765
Eu 0.180 0.879 0.925
Eu 0.178 0.057 0.603
Eu 0.678 0.819 0.564
Lu 0.180 0.769 0.168
Lu 0.180 0.764 0.120
Lu 0.680 0.484 0.146
Lu 0.178 0.458 0.714
Lu 0.178 0.545 0.654
Lu 0.678 0.284 0.682
Lu 0.180 0.222 0.174
Lu 0.180 0.311 0.114
Lu 0.680 0.048 0.142
Lu 0.178 0.004 0.708
Lu 0.178 0.999 0.660
Lu 0.678 0.719 0.686
Mg 0.680 0.573 0.035
Mg 0.680 0.498 0.193
Mg 0.680 0.571 0.092
Mg 0.178 0.586 0.534
Mg 0.678 0.197 0.736
Mg 0.678 0.269 0.635
Mg 0.680 0.089 0.034
Mg 0.680 0.962 0.196
Mg 0.680 0.034 0.095
Mg 0.178 0.079 0.534
Mg 0.678 0.734 0.733
Mg 0.678 0.806 0.632
Eu has 12 to 14 neighbours at 3.42–4.29 Å; Lu has 12 or 13 neighbours at 3.19–4.14 Å (uncounted ones from 3.94); Mg has 8 or 9 neighbours at 3.19–3.64 Å (uncounted ones from 3.66, among them Mg).
Volume 36.66 Å³/atom. Energy +4.0 meV/atom.

S26, with 30 atoms in the cell that was calculated:
Ama2; a 5.608, b 5.782, c 68.126, α 90.0, β 90.0, γ 90.0
Eu 4b 0.750 0.746 0.065
Eu 4b 0.750 0.750 0.229
Eu 4b 0.750 0.250 0.188
Eu 4b 0.750 0.247 0.269
Eu 4b 0.750 0.249 0.106
Eu 4b 0.750 0.733 0.310
Eu 4b 0.750 0.750 0.147
Eu 4b 0.750 0.737 0.006
Eu 4b 0.750 0.220 0.448
Lu 4b 0.750 0.688 0.365
Lu 4b 0.750 0.693 0.416
Lu 4b 0.750 0.186 0.391
Mg 4b 0.750 0.238 0.035
Mg 4b 0.750 0.196 0.341
Mg 4b 0.750 0.720 0.476
Eu has 12 to 14 neighbours at 3.41–4.28 Å; Lu has 11 or 12 neighbours at 3.25–3.85 Å; Mg has 8 or 9 neighbours at 3.25–3.76 Å (uncounted ones from 3.61, among them Mg).
Volume 36.82 Å³/atom. Energy +4.0 meV/atom.

S27, with 60 atoms in the cell that was calculated:
Pm; a 7.878, b 3.857, c 72.395, α 90.0, β 90.4, γ 90.0
Eu 1a 0.824 0.000 0.521
Eu 1a 0.811 0.000 0.303
Eu 1a 0.814 0.000 0.361
Eu 1b 0.556 0.500 0.263
Eu 1b 0.572 0.500 0.481
Eu 1a 0.800 0.000 0.223
Eu 1a 0.820 0.000 0.441
Eu 1a 0.829 0.000 0.061
Eu 1b 0.568 0.500 0.401
Eu 1a 0.821 0.000 0.004
Eu 1a 0.810 0.000 0.843
Eu 1b 0.563 0.500 0.883
Eu 1b 0.559 0.500 0.803
Eu 1b 0.570 0.500 0.963
Eu 1a 0.808 0.000 0.762
Eu 1a 0.816 0.000 0.923
Eu 1a 0.825 0.000 0.602
Eu 1b 0.577 0.500 0.561
Eu 1a 0.323 0.000 0.521
Eu 1a 0.310 0.000 0.303
Eu 1a 0.315 0.000 0.361
Eu 1b 0.058 0.500 0.263
Eu 1b 0.072 0.500 0.481
Eu 1a 0.307 0.000 0.222
Eu 1a 0.320 0.000 0.441
Eu 1a 0.322 0.000 0.062
Eu 1b 0.068 0.500 0.401
Eu 1a 0.323 0.000 0.003
Eu 1a 0.311 0.000 0.843
Eu 1b 0.063 0.500 0.883
Eu 1b 0.057 0.500 0.803
Eu 1b 0.068 0.500 0.963
Eu 1a 0.302 0.000 0.763
Eu 1a 0.316 0.000 0.923
Eu 1a 0.331 0.000 0.601
Eu 1b 0.075 0.500 0.562
Lu 1a 0.829 0.000 0.166
Lu 1a 0.800 0.000 0.118
Lu 1b 0.534 0.500 0.144
Lu 1a 0.787 0.000 0.712
Lu 1a 0.845 0.000 0.652
Lu 1b 0.598 0.500 0.680
Lu 1a 0.285 0.000 0.172
Lu 1a 0.344 0.000 0.113
Lu 1b 0.095 0.500 0.140
Lu 1a 0.331 0.000 0.706
Lu 1a 0.302 0.000 0.658
Lu 1b 0.035 0.500 0.684
Mg 1b 0.567 0.500 0.033
Mg 1b 0.571 0.500 0.191
Mg 1b 0.593 0.500 0.090
Mg 1b 0.563 0.500 0.332
Mg 1b 0.538 0.500 0.734
Mg 1b 0.559 0.500 0.633
Mg 1b 0.081 0.500 0.032
Mg 1b 0.036 0.500 0.194
Mg 1b 0.058 0.500 0.093
Mg 1b 0.062 0.500 0.332
Mg 1b 0.073 0.500 0.731
Mg 1b 0.095 0.500 0.630
Eu has 12 to 14 neighbours at 3.42–4.29 Å; Lu has 12 or 13 neighbours at 3.19–4.14 Å (uncounted ones from 3.94); Mg has 8 or 9 neighbours at 3.19–3.64 Å (uncounted ones from 3.66, among them Mg).
Volume 36.66 Å³/atom. Energy +4.1 meV/atom.

S28, with 30 atoms in the cell that was calculated:
Ama2; a 5.617, b 5.776, c 67.984, α 90.0, β 90.0, γ 90.0
Eu 4b 0.250 0.749 0.295
Eu 4b 0.750 0.750 0.336
Eu 4b 0.750 0.757 0.254
Eu 4b 0.750 0.750 0.418
Eu 4b 0.750 0.252 0.458
Eu 4b 0.750 0.250 0.377
Eu 4b 0.750 0.273 0.057
Eu 4b 0.750 0.755 0.017
Eu 4b 0.750 0.771 0.195
Lu 4b 0.750 0.806 0.089
Lu 4b 0.750 0.812 0.140
Lu 4b 0.750 0.313 0.113
Mg 4b 0.750 0.755 0.488
Mg 4b 0.750 0.270 0.224
Mg 4b 0.750 0.304 0.164
Eu has 12 to 14 neighbours at 3.42–4.23 Å; Lu has 11 or 12 neighbours at 3.26–3.85 Å; Mg has 8 or 9 neighbours at 3.26–3.73 Å (uncounted ones from 3.61, among them Mg).
Volume 36.76 Å³/atom. Energy +4.4 meV/atom.

S29, with 45 atoms in the cell that was calculated:
Cm; a 73.199, b 3.889, c 11.739, α 90.0, β 99.2, γ 90.0
Eu 2a 0.037 0.000 0.370
Eu 2a 0.237 0.500 0.404
Eu 2a 0.277 0.000 0.611
Eu 2a 0.157 0.500 0.324
Eu 2a 0.117 0.000 0.451
Eu 2a 0.197 0.000 0.531
Eu 2a 0.496 0.000 0.830
Eu 2a 0.077 0.500 0.244
Eu 2a 0.337 0.000 0.670
Eu 2a 0.037 0.000 0.036
Eu 2a 0.238 0.500 0.071
Eu 2a 0.278 0.000 0.279
Eu 2a 0.157 0.500 0.991
Eu 2a 0.117 0.000 0.118
Eu 2a 0.197 0.000 0.197
Eu 2a 0.497 0.000 0.501
Eu 2a 0.077 0.500 0.911
Eu 2a 0.335 0.000 0.340
Eu 2a 0.037 0.000 0.705
Eu 2a 0.237 0.500 0.738
Eu 2a 0.278 0.000 0.944
Eu 2a 0.157 0.500 0.658
Eu 2a 0.117 0.000 0.784
Eu 2a 0.197 0.000 0.865
Eu 2a 0.497 0.000 0.160
Eu 2a 0.077 0.500 0.577
Eu 2a 0.335 0.000 0.998
Lu 2a 0.440 0.000 0.773
Lu 2a 0.392 0.000 0.727
Lu 2a 0.416 0.500 0.563
Lu 2a 0.445 0.000 0.440
Lu 2a 0.388 0.000 0.378
Lu 2a 0.416 0.500 0.250
Lu 2a 0.445 0.000 0.119
Lu 2a 0.388 0.000 0.063
Lu 2a 0.416 0.500 0.937
Mg 2a 0.466 0.500 0.637
Mg 2a 0.307 0.500 0.479
Mg 2a 0.367 0.500 0.536
Mg 2a 0.468 0.500 0.303
Mg 2a 0.307 0.500 0.141
Mg 2a 0.363 0.500 0.196
Mg 2a 0.466 0.500 0.961
Mg 2a 0.307 0.500 0.801
Mg 2a 0.366 0.500 0.865
Eu has 12 to 14 neighbours at 3.45–4.31 Å; Lu has 11 to 14 neighbours at 3.20–4.06 Å (uncounted ones from 3.56); Mg has 8 or 9 neighbours at 3.20–3.84 Å (uncounted ones from 3.79, among them Mg).
Volume 36.65 Å³/atom. Energy +4.5 meV/atom.

S30, with 60 atoms in the cell that was calculated:
P1; a 7.987, b 7.988, c 34.874, α 93.2, β 93.2, γ 91.8
Eu 0.770 0.522 0.084
Eu 0.688 0.439 0.759
Eu 0.960 0.711 0.840
Eu 0.917 0.672 0.679
Eu 0.000 0.751 0.003
Eu 0.663 0.398 0.598
Eu 0.730 0.481 0.922
Eu 0.077 0.812 0.281
Eu 0.798 0.552 0.200
Eu 0.271 0.521 0.084
Eu 0.190 0.440 0.759
Eu 0.960 0.211 0.840
Eu 0.920 0.169 0.678
Eu 0.000 0.251 0.003
Eu 0.136 0.413 0.598
Eu 0.230 0.481 0.922
Eu 0.062 0.329 0.281
Eu 0.301 0.549 0.200
Eu 0.270 0.022 0.084
Eu 0.190 0.941 0.759
Eu 0.460 0.211 0.841
Eu 0.418 0.171 0.677
Eu 0.500 0.251 0.003
Eu 0.151 0.885 0.598
Eu 0.230 0.981 0.922
Eu 0.579 0.313 0.281
Eu 0.298 0.052 0.200
Eu 0.771 0.021 0.084
Eu 0.689 0.941 0.759
Eu 0.459 0.711 0.840
Eu 0.420 0.669 0.678
Eu 0.500 0.751 0.003
Eu 0.642 0.907 0.597
Eu 0.730 0.981 0.922
Eu 0.562 0.829 0.281
Eu 0.801 0.049 0.200
Lu 0.154 0.838 0.489
Lu 0.128 0.814 0.388
Lu 0.087 0.408 0.489
Lu 0.065 0.379 0.388
Lu 0.389 0.570 0.439
Lu 0.355 0.163 0.538
Lu 0.656 0.341 0.489
Lu 0.630 0.316 0.388
Lu 0.330 0.140 0.440
Lu 0.595 0.900 0.489
Lu 0.572 0.872 0.388
Lu 0.900 0.080 0.439
Mg 0.037 0.785 0.142
Mg 0.855 0.662 0.535
Mg 0.830 0.639 0.438
Mg 0.809 0.612 0.342
Mg 0.034 0.287 0.142
Mg 0.913 0.110 0.536
Mg 0.361 0.558 0.342
Mg 0.536 0.284 0.142
Mg 0.311 0.111 0.343
Mg 0.533 0.787 0.142
Mg 0.408 0.605 0.536
Mg 0.863 0.061 0.342
Eu has 11 to 13 neighbours at 3.39–4.22 Å (uncounted ones from 3.75); Lu has 9 to 12 neighbours at 3.22–3.81 Å (uncounted ones from 3.54); Mg has 8 to 12 neighbours at 3.22–3.76 Å (uncounted ones from 3.36).
Volume 36.94 Å³/atom. Energy +4.6 meV/atom.

S31, with 60 atoms in the cell that was calculated:
C2; a 8.025, b 137.473, c 5.662, α 90.0, β 134.9, γ 90.0
Eu 4c 0.750 0.997 0.501
Eu 4c 0.750 0.907 0.000
Eu 4c 0.750 0.927 0.500
Eu 4c 0.752 0.886 0.502
Eu 4c 0.750 0.977 0.000
Eu 4c 0.735 0.866 0.985
Eu 4c 0.750 0.956 0.500
Eu 4c 0.732 0.786 0.982
Eu 4c 0.744 0.757 0.995
Eu 4c 0.250 0.675 0.000
Eu 4c 0.250 0.695 0.500
Eu 4c 0.250 0.655 0.500
Eu 4c 0.249 0.736 0.499
Eu 4c 0.250 0.615 0.519
Eu 4c 0.250 0.634 0.003
Eu 4c 0.250 0.716 0.000
Eu 4c 0.250 0.546 0.015
Eu 4c 0.250 0.526 0.503
Lu 4c 0.693 0.839 0.943
Lu 4c 0.693 0.813 0.943
Lu 4c 0.809 0.826 0.559
Lu 4c 0.250 0.599 0.047
Lu 4c 0.250 0.573 0.052
Lu 4c 0.250 0.587 0.555
Mg 4c 0.765 0.771 0.516
Mg 4c 0.796 0.851 0.546
Mg 4c 0.750 0.942 0.000
Mg 4c 0.797 0.801 0.547
Mg 4c 0.250 0.511 0.002
Mg 4c 0.250 0.562 0.542
Eu has 12 to 14 neighbours at 3.40–4.17 Å; Lu has 11 or 12 neighbours at 3.20–3.88 Å (uncounted ones from 3.43); Mg has 8 or 9 neighbours at 3.20–3.69 Å (uncounted ones from 3.65, among them Mg).
Volume 36.89 Å³/atom. Energy +4.6 meV/atom.

S32, with 30 atoms in the cell that was calculated:
Aem2; a 5.776, b 5.617, c 67.982, α 90.0, β 90.0, γ 90.0
Eu 4c 0.257 0.250 0.919
Eu 4c 0.249 0.750 0.960
Eu 4c 0.250 0.750 0.582
Eu 4c 0.250 0.750 0.641
Eu 4c 0.250 0.750 0.501
Eu 4c 0.227 0.750 0.722
Eu 4c 0.254 0.250 0.682
Eu 4c 0.250 0.250 0.542
Eu 4c 0.271 0.250 0.860
Lu 4c 0.306 0.250 0.754
Lu 4c 0.312 0.250 0.805
Lu 4c 0.187 0.750 0.778
Mg 4c 0.250 0.250 0.612
Mg 4c 0.230 0.750 0.889
Mg 4c 0.196 0.750 0.829
Eu has 12 to 14 neighbours at 3.42–4.22 Å; Lu has 11 or 12 neighbours at 3.26–3.85 Å; Mg has 8 or 9 neighbours at 3.26–3.73 Å (uncounted ones from 3.61, among them Mg).
Volume 36.76 Å³/atom. Energy +4.6 meV/atom.

S33, with 60 atoms in the cell that was calculated:
P1; a 7.987, b 7.988, c 34.879, α 93.2, β 93.2, γ 91.8
Eu 0.770 0.521 0.083
Eu 0.690 0.440 0.759
Eu 0.960 0.710 0.840
Eu 0.918 0.670 0.678
Eu 0.001 0.751 0.002
Eu 0.656 0.390 0.597
Eu 0.730 0.480 0.921
Eu 0.085 0.819 0.281
Eu 0.799 0.552 0.202
Eu 0.271 0.520 0.084
Eu 0.189 0.440 0.759
Eu 0.960 0.210 0.840
Eu 0.920 0.168 0.678
Eu 0.000 0.251 0.002
Eu 0.141 0.407 0.597
Eu 0.230 0.480 0.921
Eu 0.063 0.327 0.281
Eu 0.301 0.549 0.200
Eu 0.270 0.022 0.084
Eu 0.189 0.940 0.759
Eu 0.460 0.210 0.840
Eu 0.418 0.171 0.678
Eu 0.500 0.250 0.002
Eu 0.158 0.892 0.597
Eu 0.230 0.980 0.921
Eu 0.572 0.305 0.281
Eu 0.298 0.052 0.199
Eu 0.771 0.020 0.084
Eu 0.689 0.940 0.759
Eu 0.460 0.710 0.840
Eu 0.420 0.668 0.678
Eu 0.500 0.751 0.002
Eu 0.641 0.908 0.597
Eu 0.730 0.980 0.921
Eu 0.556 0.834 0.280
Eu 0.801 0.049 0.200
Lu 0.156 0.841 0.490
Lu 0.131 0.815 0.389
Lu 0.830 0.640 0.439
Lu 0.806 0.613 0.340
Lu 0.097 0.397 0.490
Lu 0.070 0.374 0.389
Lu 0.400 0.580 0.439
Lu 0.654 0.339 0.490
Lu 0.629 0.313 0.389
Lu 0.590 0.905 0.490
Lu 0.562 0.882 0.389
Lu 0.890 0.069 0.439
Mg 0.034 0.782 0.142
Mg 0.859 0.659 0.535
Mg 0.031 0.290 0.142
Mg 0.909 0.106 0.536
Mg 0.365 0.561 0.342
Mg 0.539 0.287 0.142
Mg 0.358 0.160 0.536
Mg 0.330 0.139 0.440
Mg 0.307 0.114 0.343
Mg 0.536 0.784 0.142
Mg 0.412 0.609 0.536
Mg 0.860 0.056 0.342
Eu has 10 to 13 neighbours at 3.39–4.22 Å (uncounted ones from 3.75); Lu has 9 to 12 neighbours at 3.22–3.81 Å (uncounted ones from 3.54); Mg has 8 to 12 neighbours at 3.22–3.76 Å (uncounted ones from 3.36).
Volume 36.95 Å³/atom. Energy +4.6 meV/atom.
